# The statistical mechanics of Tl4Bi3Sb13

Tl4Bi3Sb13 is treated as an alloy, with no charges. This works out the orderings within each of its polymorphs, which polymorph is lowest at each temperature, and whether it would split into other compounds. These energies come from a learned interatomic potential, not from DFT, and are for static structures at zero pressure. Heights are in meV per atom above the lowest state that the search found. A structure is given by its space group, its conventional cell in Å and degrees, and one atom of each site, with its Wyckoff position and fractional coordinates. Wave vectors and meshes refer to the primitive cell that was calculated, which isn't always the one printed. An atom's neighbours are those within 1.2 times the distance of its nearest, with each distance scaled by the two atoms' covalent radii, and any within the sum of those radii.

## Exchanges

The energy in eV to exchange two atoms and relax, from the cheapest to the dearest exchange tried:
In S6, in a cell of 40 atoms: Sb with Tl, 0.16 to 0.39; Sb with Bi, 0.00 to 0.07; Tl with Bi, 0.11 to 0.23.
In S7, in a cell of 60 atoms: Sb with Tl, 0.21 to 0.48; Sb with Bi, 0.00 to 0.06; Tl with Bi, 0.13 to 0.23.
In S8, in a cell of 40 atoms: Sb with Tl, 0.24 to 0.45; Sb with Bi, 0.02 to 0.07; Tl with Bi, 0.13 to 0.24.
In S1223, in a cell of 60 atoms: Sb with Tl, 0.03 to 0.63; Sb with Bi, -0.08 to 0.13; Tl with Bi, 0.22 to 0.46.
In S2149, in a cell of 40 atoms: Sb with Tl, 0.14 to 0.34; Sb with Bi, -0.01 to 0.05; Tl with Bi, 0.11 to 0.29.
In S2154, in a cell of 40 atoms: Sb with Tl, 0.13 to 0.39; Sb with Bi, -0.01 to 0.06; Tl with Bi, 0.16 to 0.29.

## Framework F1

Framework F1 was taken from state S8. In its cell of 40 atoms, Sb, Tl and Bi share sites, which gives 69690410309520 arrangements. With the shared sites taken as alike it has space group Pm-3m, and 640 symmetry operations map the cell on itself. 4820 distinct ones were relaxed. A lattice cluster expansion proposed most of them, by importance sampling, but every energy is the potential's own. In 607 the atoms left the framework as they relaxed.

At 300 K, kT = 0.02585 eV. For F1, the 10 largest terms g exp(−ΔE/kT), with ΔE in eV for the cell of 40 atoms above its lowest ordering, and g the number of arrangements that an ordering stands for:
640 × exp(−0.0000/0.02585) = 640
640 × exp(−0.0110/0.02585) = 418.2
640 × exp(−0.0114/0.02585) = 411.1
640 × exp(−0.0154/0.02585) = 352.8
640 × exp(−0.0194/0.02585) = 302.2
320 × exp(−0.0035/0.02585) = 279.7
640 × exp(−0.0250/0.02585) = 243
640 × exp(−0.0252/0.02585) = 241.8
640 × exp(−0.0364/0.02585) = 156.6
640 × exp(−0.0418/0.02585) = 126.9
The other 4810 orderings add 1018.
Z = 4190, so F = −kT ln Z = -0.2156 eV for the cell, or -5.39 meV/atom. The mean ΔE is 0.0265 eV, so S = ln Z + ⟨ΔE⟩/kT = 8.340 + 1.024 = 9.364 k for the cell, against ln 69690410309520 = 31.875 k for a random arrangement.

At 900 K, kT = 0.07756 eV. For F1, the 10 largest terms g exp(−ΔE/kT), with ΔE in eV for the cell of 40 atoms above its lowest ordering, and g the number of arrangements that an ordering stands for:
2.927e+10 × exp(−0.9500/0.07756) = 1.402e+05
7.148e+08 × exp(−0.6883/0.07756) = 9.994e+04
1.644e+10 × exp(−0.9662/0.07756) = 6.384e+04
9.511e+08 × exp(−0.7685/0.07756) = 4.731e+04
1.139e+10 × exp(−0.9614/0.07756) = 4.71e+04
3.098e+10 × exp(−1.0416/0.07756) = 4.554e+04
1.905e+09 × exp(−0.8280/0.07756) = 4.401e+04
1.443e+10 × exp(−0.9862/0.07756) = 4.329e+04
1.217e+09 × exp(−0.7994/0.07756) = 4.061e+04
1.219e+09 × exp(−0.8048/0.07756) = 3.795e+04
The other 4810 orderings add 4.225e+06.
Z = 4.835e+06, so F = −kT ln Z = -1.1937 eV for the cell, or -29.84 meV/atom. The mean ΔE is 1.1086 eV, so S = ln Z + ⟨ΔE⟩/kT = 15.391 + 14.294 = 29.685 k for the cell, against ln 69690410309520 = 31.875 k for a random arrangement.

For F1 against temperature: the mean energy and the free energy of the arrangements (meV/atom above the lowest state, without vibrations), their entropy and heat capacity (k per atom), the lowest ordering's share, and the Warren–Cowley parameters of nearest shared sites (Sb-Tl, Sb-Bi, Tl-Bi), which are negative where unlike neighbours are commoner than by chance. Where the atoms' sizes differ much, that shell can miss the longer bonds, and since the parameters are normalised by the overall composition they can then pass their usual bounds. An ordering's symmetry copies count as arrangements here. A random arrangement's entropy is 0.797 k per atom.
100 K: E +4.5, F +2.8, S 0.203, C 0.028, lowest 43%, α 0.67 -0.13 0.22; 100% has left the framework
200 K: E +4.8, F +0.9, S 0.223, C 0.028, lowest 23%, α 0.66 -0.13 0.25; 100% has left the framework
300 K: E +5.0, F -1.0, S 0.234, C 0.028, lowest 15%, α 0.66 -0.11 0.25; 100% has left the framework
450 K: E +5.6, F -4.1, S 0.251, C 0.103, lowest 10%, α 0.65 -0.09 0.21; 99% has left the framework
600 K: E +15.7, F -8.3, S 0.463, C 1.654, lowest 3.6%, α 0.44 -0.04 0.07; 52% has left the framework; 48% rests on samples worth 35 independent ones
750 K: E +28.7, F -16.1, S 0.694, C 0.420, lowest 0.2%, α 0.17 -0.03 -0.01; 3.7% has left the framework; 96% rests on samples worth 116 independent ones
900 K: E +32.1, F -25.5, S 0.742, C 0.173, lowest under 0.05%, α 0.10 -0.04 -0.01; 100% rests on samples worth 272 independent ones
1050 K: E +33.8, F -35.2, S 0.763, C 0.102, lowest under 0.05%, α 0.07 -0.04 -0.01; 100% rests on samples worth 469 independent ones
1200 K: E +34.9, F -45.2, S 0.774, C 0.066, lowest under 0.05%, α 0.05 -0.04 -0.01; 100% rests on samples worth 654 independent ones
1500 K: E +36.1, F -65.3, S 0.785, C 0.033, lowest under 0.05%, α 0.03 -0.04 -0.01; 100% rests on samples worth 904 independent ones
1800 K: E +36.8, F -85.7, S 0.789, C 0.020, lowest under 0.05%, α 0.01 -0.04 -0.01; 100% rests on samples worth 1024 independent ones

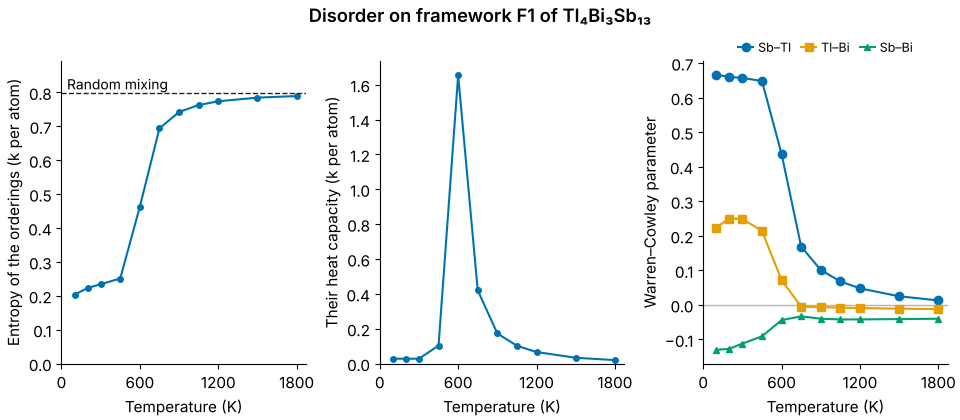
The orderings of framework F1 in equilibrium, without vibrations. Their entropy is 0.234 k per atom at 300 K and 0.742 at 900 K, against 0.797 for random mixing. A negative Warren–Cowley parameter means that unlike neighbours are commoner than by chance; up to 100% of the weight is on orderings that left the framework.

The lowest ordering of F1:
P1; a 8.685, b 9.081, c 15.184, α 88.3, β 89.5, γ 89.7
Tl 0.982 0.344 0.196
Tl 0.246 0.580 0.183
Tl 0.603 0.442 0.193
Tl 0.840 0.703 0.195
Tl 0.483 0.839 0.200
Tl 0.741 0.083 0.186
Tl 0.105 0.937 0.190
Tl 0.348 0.196 0.195
Bi 0.050 0.636 0.377
Bi 0.310 0.405 0.391
Bi 0.049 0.128 0.378
Bi 0.045 0.667 0.002
Bi 0.548 0.665 0.006
Bi 0.048 0.163 0.007
Sb 0.051 0.663 0.592
Sb 0.797 0.418 0.796
Sb 0.799 0.378 0.587
Sb 0.799 0.412 0.395
Sb 0.299 0.418 0.796
Sb 0.301 0.377 0.590
Sb 0.051 0.163 0.594
Sb 0.047 0.634 0.789
Sb 0.793 0.894 0.990
Sb 0.789 0.384 0.989
Sb 0.047 0.135 0.790
Sb 0.551 0.162 0.592
Sb 0.554 0.127 0.383
Sb 0.298 0.920 0.798
Sb 0.301 0.878 0.589
Sb 0.310 0.911 0.396
Sb 0.798 0.920 0.798
Sb 0.799 0.878 0.588
Sb 0.797 0.904 0.395
Sb 0.551 0.662 0.592
Sb 0.557 0.633 0.381
Sb 0.547 0.135 0.792
Sb 0.301 0.385 0.990
Sb 0.296 0.891 0.990
Sb 0.546 0.166 0.000
Sb 0.547 0.635 0.789
Tl has 9 to 11 neighbours at 3.14–3.80 Å (uncounted ones from 3.77); Bi has 7 neighbours at 2.98–3.59 Å; Sb has 6 or 7 neighbours at 2.90–3.55 Å (uncounted ones from 3.59).
Volume 29.92 Å³/atom. Energy +4.4 meV/atom.

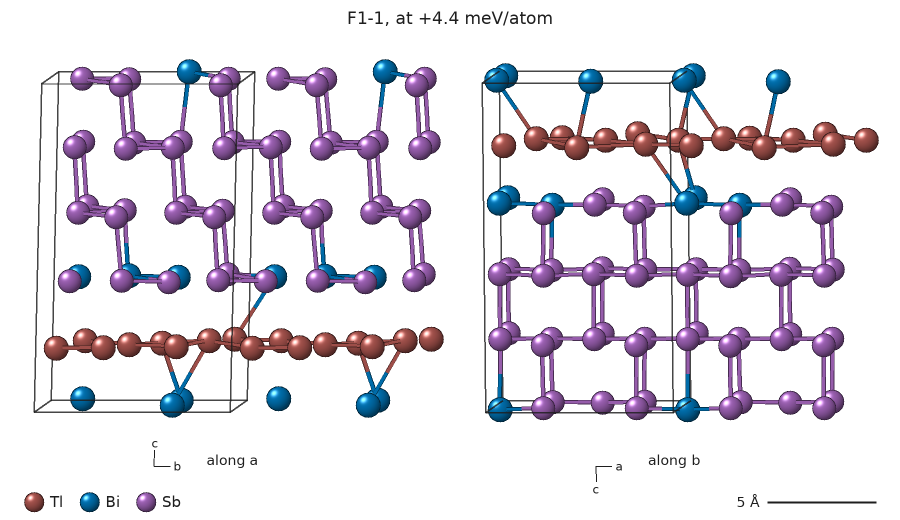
F1-1, at +4.4 meV/atom, seen along a (left) and along b (right), with its conventional cell outlined.

The special quasirandom structure of F1, relaxed:
P1; a 8.683, b 8.995, c 15.458, α 89.5, β 89.8, γ 90.0
Tl 0.023 0.304 0.611
Tl 0.016 0.844 0.808
Tl 0.285 0.556 0.610
Tl 0.776 0.601 0.008
Tl 0.267 0.032 0.609
Tl 0.778 0.037 0.604
Tl 0.275 0.097 0.802
Tl 0.526 0.335 0.218
Bi 0.779 0.102 0.006
Bi 0.522 0.341 0.011
Bi 0.269 0.088 0.405
Bi 0.762 0.092 0.803
Bi 0.776 0.092 0.402
Bi 0.269 0.095 0.004
Sb 0.023 0.322 0.404
Sb 0.778 0.569 0.212
Sb 0.769 0.587 0.400
Sb 0.760 0.552 0.612
Sb 0.267 0.591 0.814
Sb 0.272 0.569 0.212
Sb 0.276 0.590 0.401
Sb 0.767 0.582 0.801
Sb 0.020 0.802 0.417
Sb 0.021 0.782 0.605
Sb 0.025 0.354 0.212
Sb 0.020 0.338 0.006
Sb 0.026 0.835 0.205
Sb 0.030 0.364 0.815
Sb 0.523 0.806 0.403
Sb 0.530 0.798 0.604
Sb 0.515 0.361 0.815
Sb 0.276 0.065 0.207
Sb 0.773 0.062 0.206
Sb 0.520 0.317 0.419
Sb 0.523 0.303 0.609
Sb 0.524 0.847 0.203
Sb 0.273 0.611 0.006
Sb 0.519 0.826 0.003
Sb 0.026 0.829 0.016
Sb 0.530 0.846 0.803
Tl has 6 neighbours at 2.99–3.30 Å; Bi has 6 neighbours at 2.98–3.39 Å; Sb has 6 neighbours at 2.88–3.43 Å.
Volume 30.18 Å³/atom. Energy +36.5 meV/atom.

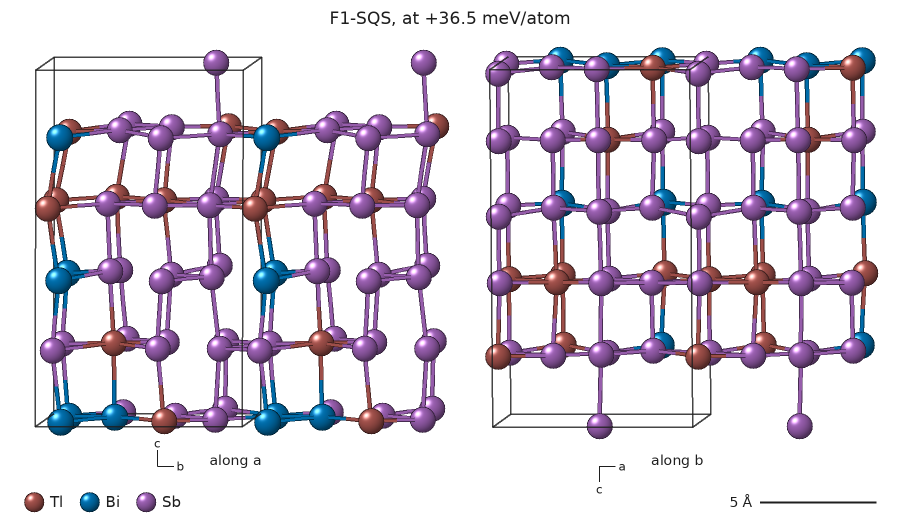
F1-SQS, at +36.5 meV/atom, seen along a (left) and along b (right), with its conventional cell outlined.

## Framework F2

Framework F2 was taken from state S1223. In its cell of 60 atoms, Sb, Tl and Bi share sites, which gives 2346874010650303134000 arrangements. With the shared sites taken as alike it has space group Cm, and 2 symmetry operations map the cell on itself. 1991 distinct ones were relaxed. A lattice cluster expansion proposed most of them, by importance sampling, but every energy is the potential's own. In 1103 the atoms left the framework as they relaxed.

At 300 K, kT = 0.02585 eV. For F2, the 10 largest terms g exp(−ΔE/kT), with ΔE in eV for the cell of 60 atoms above its lowest ordering, and g the number of arrangements that an ordering stands for:
3.365e+05 × exp(−0.1555/0.02585) = 821
4.841e+08 × exp(−0.3453/0.02585) = 765.8
1.491e+07 × exp(−0.2560/0.02585) = 745.8
1.386e+05 × exp(−0.1850/0.02585) = 108.2
1.935e+05 × exp(−0.2052/0.02585) = 69.09
6.453e+04 × exp(−0.2012/0.02585) = 26.86
1.241e+07 × exp(−0.3423/0.02585) = 22.04
9838 × exp(−0.1638/0.02585) = 17.42
4080 × exp(−0.1518/0.02585) = 11.5
1505 × exp(−0.1263/0.02585) = 11.37
The other 1981 orderings add 92.66.
Z = 2692, so F = −kT ln Z = -0.2042 eV for the cell, or -3.40 meV/atom. The mean ΔE is 0.2447 eV, so S = ln Z + ⟨ΔE⟩/kT = 7.898 + 9.467 = 17.365 k for the cell, against ln 2346874010650303134000 = 49.207 k for a random arrangement.

At 900 K, kT = 0.07756 eV. For F2, the 10 largest terms g exp(−ΔE/kT), with ΔE in eV for the cell of 60 atoms above its lowest ordering, and g the number of arrangements that an ordering stands for:
3.042e+14 × exp(−1.2418/0.07756) = 3.382e+07
1.327e+14 × exp(−1.2117/0.07756) = 2.176e+07
1.432e+12 × exp(−0.8897/0.07756) = 1.492e+07
5.399e+15 × exp(−1.5368/0.07756) = 1.338e+07
5.542e+12 × exp(−1.0160/0.07756) = 1.133e+07
2.596e+13 × exp(−1.1656/0.07756) = 7.712e+06
1.462e+16 × exp(−1.6673/0.07756) = 6.741e+06
1.456e+16 × exp(−1.6685/0.07756) = 6.603e+06
4.841e+08 × exp(−0.3453/0.07756) = 5.641e+06
7.3e+13 × exp(−1.2714/0.07756) = 5.544e+06
The other 1981 orderings add 9.621e+07.
Z = 2.237e+08, so F = −kT ln Z = -1.4911 eV for the cell, or -24.85 meV/atom. The mean ΔE is 1.2703 eV, so S = ln Z + ⟨ΔE⟩/kT = 19.226 + 16.380 = 35.605 k for the cell, against ln 2346874010650303134000 = 49.207 k for a random arrangement.

For F2 against temperature: the mean energy and the free energy of the arrangements (meV/atom above the lowest state, without vibrations), their entropy and heat capacity (k per atom), the lowest ordering's share, and the Warren–Cowley parameters of nearest shared sites (Sb-Tl, Sb-Bi, Tl-Bi), which are negative where unlike neighbours are commoner than by chance. Where the atoms' sizes differ much, that shell can miss the longer bonds, and since the parameters are normalised by the overall composition they can then pass their usual bounds. An ordering's symmetry copies count as arrangements here. A random arrangement's entropy is 0.820 k per atom.
100 K: E +0.2, F 0.0, S 0.026, C 0.067, lowest 65%, α 0.73 0.55 -0.81; 65% has left the framework; 35% rests on samples worth 3 independent ones
200 K: E +2.7, F -1.1, S 0.224, C 0.159, lowest 1.7%, α 0.68 0.49 -1.15; 1.7% has left the framework; 98% rests on samples worth 2 independent ones
300 K: E +4.1, F -3.4, S 0.289, C 0.157, lowest under 0.05%, α 0.73 0.42 -1.26; 100% rests on samples worth 4 independent ones
450 K: E +5.5, F -7.4, S 0.333, C 0.081, lowest under 0.05%, α 0.74 0.25 -0.97; 100% rests on samples worth 2 independent ones
600 K: E +7.7, F -12.0, S 0.380, C 0.350, lowest under 0.05%, α 0.68 0.20 -0.73; 100% rests on samples worth 3 independent ones
750 K: E +14.9, F -17.6, S 0.504, C 0.619, lowest under 0.05%, α 0.48 0.16 -0.36; 100% rests on samples worth 15 independent ones
900 K: E +21.2, F -24.8, S 0.593, C 0.375, lowest under 0.05%, α 0.34 0.12 -0.14; 100% rests on samples worth 19 independent ones
1050 K: E +25.3, F -32.8, S 0.643, C 0.276, lowest under 0.05%, α 0.26 0.08 -0.05; 100% rests on samples worth 25 independent ones
1200 K: E +28.5, F -41.4, S 0.676, C 0.219, lowest under 0.05%, α 0.21 0.05 0.00; 100% rests on samples worth 32 independent ones
1500 K: E +33.0, F -59.4, S 0.715, C 0.138, lowest under 0.05%, α 0.14 0.00 0.03; 100% rests on samples worth 34 independent ones
1800 K: E +36.0, F -78.2, S 0.736, C 0.092, lowest under 0.05%, α 0.09 -0.02 0.04; 100% rests on samples worth 30 independent ones

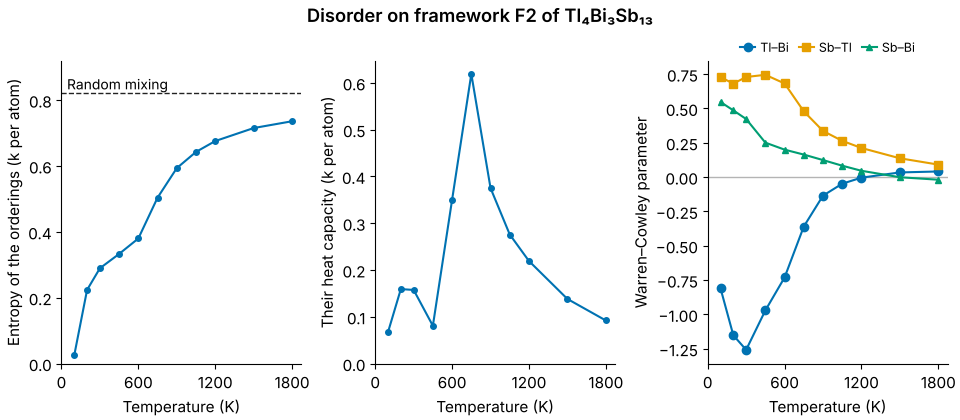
The orderings of framework F2 in equilibrium, without vibrations. Their entropy is 0.289 k per atom at 300 K and 0.593 at 900 K, against 0.820 for random mixing. A negative Warren–Cowley parameter means that unlike neighbours are commoner than by chance; up to 65% of the weight is on orderings that left the framework.

The lowest ordering of F2:
P1; a 4.301, b 11.380, c 38.239, α 83.2, β 86.8, γ 79.1
Tl 0.021 0.077 0.881
Tl 0.044 0.784 0.127
Tl 0.726 0.590 0.959
Tl 0.668 0.783 0.882
Tl 0.942 0.096 0.020
Tl 0.885 0.101 0.127
Tl 0.777 0.400 0.045
Tl 0.335 0.347 0.983
Tl 0.232 0.404 0.131
Tl 0.167 0.633 0.033
Tl 0.575 0.846 0.006
Tl 0.492 0.935 0.080
Bi 0.104 0.851 0.943
Bi 0.484 0.085 0.946
Bi 0.455 0.259 0.830
Bi 0.878 0.329 0.917
Bi 0.291 0.526 0.892
Bi 0.648 0.605 0.099
Bi 0.586 0.046 0.782
Bi 0.444 0.924 0.187
Bi 0.387 0.504 0.721
Sb 0.683 0.149 0.484
Sb 0.764 0.890 0.581
Sb 0.178 0.965 0.680
Sb 0.269 0.076 0.387
Sb 0.854 0.003 0.289
Sb 0.354 0.217 0.075
Sb 0.307 0.764 0.622
Sb 0.226 0.023 0.525
Sb 0.812 0.949 0.427
Sb 0.731 0.207 0.330
Sb 0.316 0.137 0.230
Sb 0.139 0.901 0.821
Sb 0.017 0.483 0.484
Sb 0.097 0.224 0.582
Sb 0.514 0.294 0.679
Sb 0.602 0.409 0.386
Sb 0.189 0.332 0.289
Sb 0.641 0.097 0.622
Sb 0.560 0.356 0.524
Sb 0.145 0.283 0.427
Sb 0.064 0.541 0.329
Sb 0.648 0.467 0.234
Sb 0.350 0.816 0.484
Sb 0.431 0.557 0.582
Sb 0.842 0.637 0.679
Sb 0.936 0.742 0.386
Sb 0.520 0.669 0.289
Sb 0.973 0.432 0.622
Sb 0.893 0.690 0.524
Sb 0.478 0.616 0.427
Sb 0.396 0.877 0.329
Sb 0.983 0.799 0.233
Sb 0.797 0.585 0.820
Sb 0.258 0.706 0.778
Sb 0.770 0.267 0.191
Sb 0.720 0.841 0.721
Sb 0.107 0.591 0.194
Sb 0.055 0.172 0.719
Sb 0.921 0.373 0.784
Tl has 6 to 12 neighbours at 3.07–4.10 Å (uncounted ones from 3.92); Bi has 5 to 10 neighbours at 2.98–3.68 Å; Sb has 5 to 9 neighbours at 2.88–3.65 Å (uncounted ones from 3.52).
Volume 30.40 Å³/atom. Energy 0.0 meV/atom.

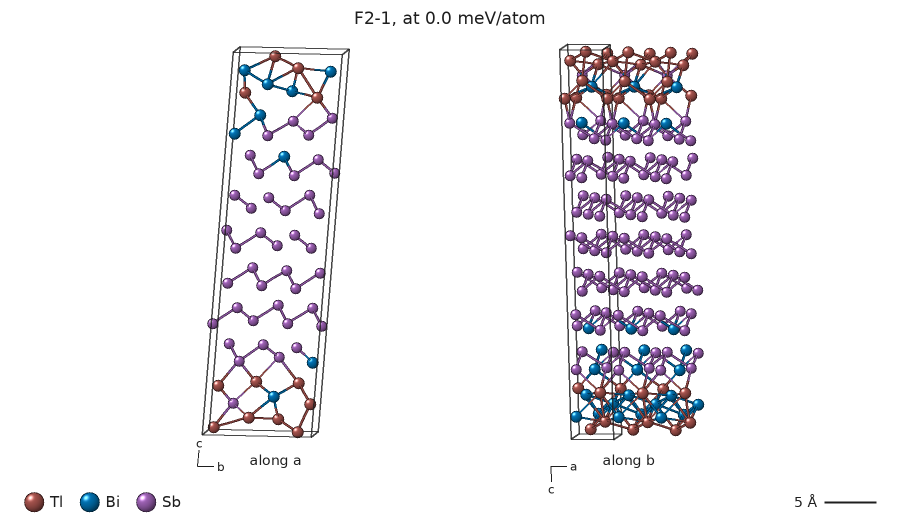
F2-1, at 0.0 meV/atom, seen along a (left) and along b (right), with its conventional cell outlined.

The special quasirandom structure of F2, relaxed:
P1; a 4.310, b 11.691, c 37.080, α 81.7, β 88.2, γ 80.3
Tl 0.321 0.850 0.518
Tl 0.224 0.115 0.413
Tl 0.825 0.043 0.323
Tl 0.206 0.964 0.716
Tl 0.877 0.966 0.110
Tl 0.463 0.648 0.473
Tl 0.577 0.203 0.880
Tl 0.170 0.453 0.184
Tl 0.912 0.306 0.969
Tl 0.732 0.294 0.229
Tl 0.984 0.700 0.207
Tl 0.561 0.545 0.260
Bi 0.661 0.277 0.361
Bi 0.770 0.987 0.467
Bi 0.570 0.457 0.417
Bi 0.113 0.226 0.619
Bi 0.079 0.164 0.771
Bi 0.914 0.888 0.990
Bi 0.742 0.593 0.040
Bi 0.971 0.369 0.817
Bi 0.921 0.857 0.270
Sb 0.776 0.899 0.616
Sb 0.727 0.759 0.916
Sb 0.227 0.027 0.574
Sb 0.323 0.765 0.673
Sb 0.743 0.840 0.773
Sb 0.856 0.191 0.058
Sb 0.820 0.142 0.169
Sb 0.020 0.491 0.519
Sb 0.930 0.764 0.414
Sb 0.472 0.727 0.316
Sb 0.429 0.580 0.615
Sb 0.872 0.635 0.714
Sb 0.383 0.890 0.372
Sb 0.878 0.710 0.573
Sb 0.977 0.443 0.672
Sb 0.418 0.505 0.773
Sb 0.373 0.868 0.051
Sb 0.446 0.822 0.159
Sb 0.674 0.172 0.517
Sb 0.125 0.388 0.309
Sb 0.529 0.312 0.714
Sb 0.025 0.578 0.368
Sb 0.125 0.300 0.476
Sb 0.550 0.389 0.569
Sb 0.645 0.117 0.672
Sb 0.328 0.418 0.027
Sb 0.349 0.291 0.106
Sb 0.172 0.907 0.872
Sb 0.277 0.622 0.961
Sb 0.169 0.671 0.114
Sb 0.829 0.577 0.869
Sb 0.696 0.477 0.119
Sb 0.468 0.103 0.009
Sb 0.374 0.449 0.911
Sb 0.132 0.065 0.925
Sb 0.295 0.705 0.813
Sb 0.276 0.171 0.274
Sb 0.375 0.013 0.209
Sb 0.633 0.026 0.818
Tl has 6 to 8 neighbours at 2.97–3.70 Å (uncounted ones from 3.69); Bi has 5 or 6 neighbours at 3.00–3.65 Å (uncounted ones from 3.64); Sb has 5 to 7 neighbours at 2.86–3.53 Å (uncounted ones from 3.48).
Volume 30.38 Å³/atom. Energy +52.6 meV/atom.

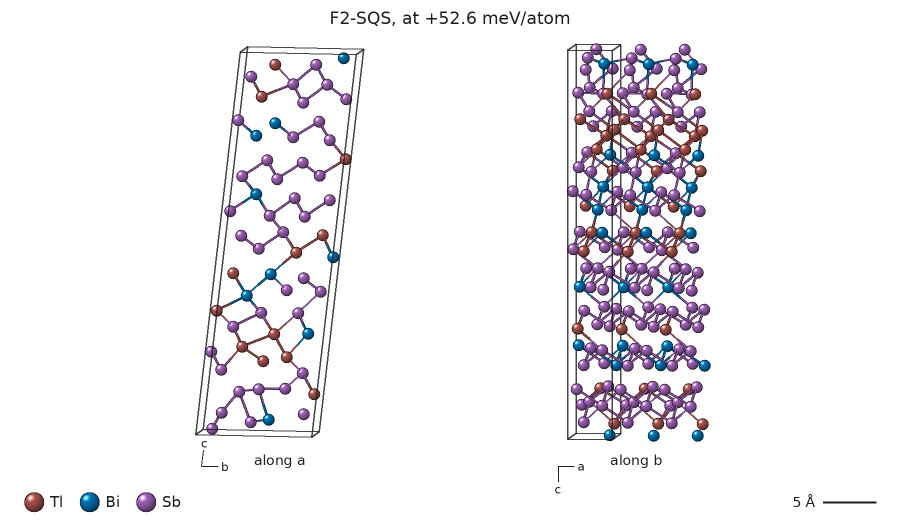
F2-SQS, at +52.6 meV/atom, seen along a (left) and along b (right), with its conventional cell outlined.

## Framework F3

Framework F3 was taken from state S2154. In its cell of 40 atoms, Sb, Tl and Bi share sites, which gives 69690410309520 arrangements. With the shared sites taken as alike it has space group P-1, and 4 symmetry operations map the cell on itself. 2060 distinct ones were relaxed. A lattice cluster expansion proposed most of them, by importance sampling, but every energy is the potential's own. In 130 the atoms left the framework as they relaxed.

At 300 K, kT = 0.02585 eV. For F3, the 10 largest terms g exp(−ΔE/kT), with ΔE in eV for the cell of 40 atoms above its lowest ordering, and g the number of arrangements that an ordering stands for:
8.72e+06 × exp(−0.1912/0.02585) = 5343
2.92e+07 × exp(−0.2327/0.02585) = 3596
5.552e+08 × exp(−0.3094/0.02585) = 3527
8.899e+09 × exp(−0.3848/0.02585) = 3050
4.529e+07 × exp(−0.2533/0.02585) = 2514
8.096e+06 × exp(−0.2152/0.02585) = 1967
7.709e+07 × exp(−0.2875/0.02585) = 1140
1.52e+06 × exp(−0.1876/0.02585) = 1072
1.142e+07 × exp(−0.2589/0.02585) = 510.4
5.555e+06 × exp(−0.2426/0.02585) = 466.1
The other 2050 orderings add 7086.
Z = 3.027e+04, so F = −kT ln Z = -0.2667 eV for the cell, or -6.67 meV/atom. The mean ΔE is 0.2582 eV, so S = ln Z + ⟨ΔE⟩/kT = 10.318 + 9.989 = 20.307 k for the cell, against ln 69690410309520 = 31.875 k for a random arrangement.

At 900 K, kT = 0.07756 eV. For F3, the 10 largest terms g exp(−ΔE/kT), with ΔE in eV for the cell of 40 atoms above its lowest ordering, and g the number of arrangements that an ordering stands for:
1.181e+11 × exp(−0.5125/0.07756) = 1.593e+08
9.169e+10 × exp(−0.5168/0.07756) = 1.17e+08
1.016e+11 × exp(−0.5294/0.07756) = 1.102e+08
7.144e+10 × exp(−0.5179/0.07756) = 8.989e+07
1.226e+11 × exp(−0.5603/0.07756) = 8.935e+07
2.132e+11 × exp(−0.6140/0.07756) = 7.777e+07
1.526e+11 × exp(−0.5932/0.07756) = 7.271e+07
8.899e+09 × exp(−0.3848/0.07756) = 6.228e+07
6.389e+10 × exp(−0.5413/0.07756) = 5.946e+07
1.205e+11 × exp(−0.5968/0.07756) = 5.489e+07
The other 2050 orderings add 5.17e+09.
Z = 6.063e+09, so F = −kT ln Z = -1.7470 eV for the cell, or -43.67 meV/atom. The mean ΔE is 0.6645 eV, so S = ln Z + ⟨ΔE⟩/kT = 22.526 + 8.568 = 31.094 k for the cell, against ln 69690410309520 = 31.875 k for a random arrangement.

For F3 against temperature: the mean energy and the free energy of the arrangements (meV/atom above the lowest state, without vibrations), their entropy and heat capacity (k per atom), the lowest ordering's share, and the Warren–Cowley parameters of nearest shared sites (Sb-Tl, Sb-Bi, Tl-Bi), which are negative where unlike neighbours are commoner than by chance. Where the atoms' sizes differ much, that shell can miss the longer bonds, and since the parameters are normalised by the overall composition they can then pass their usual bounds. An ordering's symmetry copies count as arrangements here. A random arrangement's entropy is 0.797 k per atom.
100 K: E +18.4, F +16.7, S 0.191, C 0.146, lowest 4.1%, α 0.41 -0.20 0.21; 70% rests on samples worth 4 independent ones
200 K: E +20.2, F +14.6, S 0.326, C 0.463, lowest 0.2%, α 0.36 -0.17 0.28; 96% rests on samples worth 14 independent ones
300 K: E +24.0, F +10.9, S 0.508, C 0.400, lowest under 0.05%, α 0.24 -0.10 0.23; 100% rests on samples worth 12 independent ones
450 K: E +29.7, F +3.1, S 0.687, C 0.343, lowest under 0.05%, α 0.12 -0.08 0.04; 100% rests on samples worth 26 independent ones
600 K: E +32.4, F -6.3, S 0.749, C 0.122, lowest under 0.05%, α 0.07 -0.06 0.01; 100% rests on samples worth 72 independent ones
750 K: E +33.5, F -16.1, S 0.768, C 0.062, lowest under 0.05%, α 0.04 -0.05 0.00; 100% rests on samples worth 139 independent ones
900 K: E +34.2, F -26.1, S 0.777, C 0.039, lowest under 0.05%, α 0.03 -0.05 0.00; 100% rests on samples worth 210 independent ones
1050 K: E +34.6, F -36.2, S 0.782, C 0.028, lowest under 0.05%, α 0.03 -0.04 -0.01; 100% rests on samples worth 273 independent ones
1200 K: E +34.9, F -46.3, S 0.786, C 0.021, lowest under 0.05%, α 0.02 -0.04 -0.01; 100% rests on samples worth 325 independent ones
1500 K: E +35.4, F -66.7, S 0.789, C 0.013, lowest under 0.05%, α 0.01 -0.04 -0.01; 100% rests on samples worth 399 independent ones
1800 K: E +35.6, F -87.1, S 0.792, C 0.009, lowest under 0.05%, α 0.01 -0.04 -0.01; 100% rests on samples worth 444 independent ones

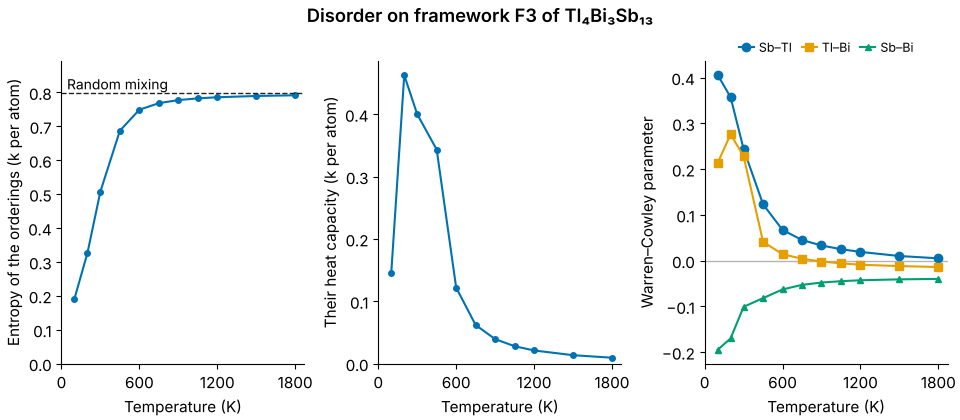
The orderings of framework F3 in equilibrium, without vibrations. Their entropy is 0.508 k per atom at 300 K and 0.777 at 900 K, against 0.797 for random mixing. A negative Warren–Cowley parameter means that unlike neighbours are commoner than by chance.

The lowest ordering of F3:
P1; a 10.560, b 10.726, c 11.843, α 92.6, β 108.2, γ 107.0
Tl 0.212 0.398 0.225
Tl 0.932 0.155 0.187
Tl 0.789 0.303 0.973
Tl 0.560 0.054 0.003
Tl 0.704 0.901 0.217
Tl 0.442 0.647 0.196
Tl 0.298 0.800 0.982
Tl 0.069 0.546 0.012
Bi 0.952 0.735 0.818
Bi 0.638 0.643 0.005
Bi 0.048 0.966 0.381
Bi 0.863 0.555 0.194
Bi 0.138 0.145 0.005
Bi 0.362 0.057 0.194
Sb 0.449 0.764 0.782
Sb 0.260 0.355 0.606
Sb 0.551 0.935 0.417
Sb 0.304 0.714 0.396
Sb 0.695 0.985 0.803
Sb 0.395 0.401 0.986
Sb 0.107 0.794 0.207
Sb 0.202 0.015 0.796
Sb 0.009 0.613 0.587
Sb 0.799 0.685 0.403
Sb 0.242 0.844 0.594
Sb 0.447 0.236 0.813
Sb 0.949 0.265 0.782
Sb 0.758 0.855 0.605
Sb 0.051 0.434 0.417
Sb 0.804 0.213 0.397
Sb 0.991 0.087 0.612
Sb 0.196 0.486 0.803
Sb 0.893 0.906 0.992
Sb 0.605 0.299 0.213
Sb 0.695 0.509 0.794
Sb 0.510 0.113 0.590
Sb 0.305 0.191 0.404
Sb 0.554 0.463 0.386
Sb 0.740 0.345 0.594
Sb 0.490 0.586 0.609
Tl has 8 to 10 neighbours at 3.15–3.70 Å (uncounted ones from 3.79); Bi has 7 neighbours at 2.99–3.53 Å; Sb has 6 or 7 neighbours at 2.90–3.47 Å (uncounted ones from 3.57).
Volume 30.13 Å³/atom. Energy +17.6 meV/atom.

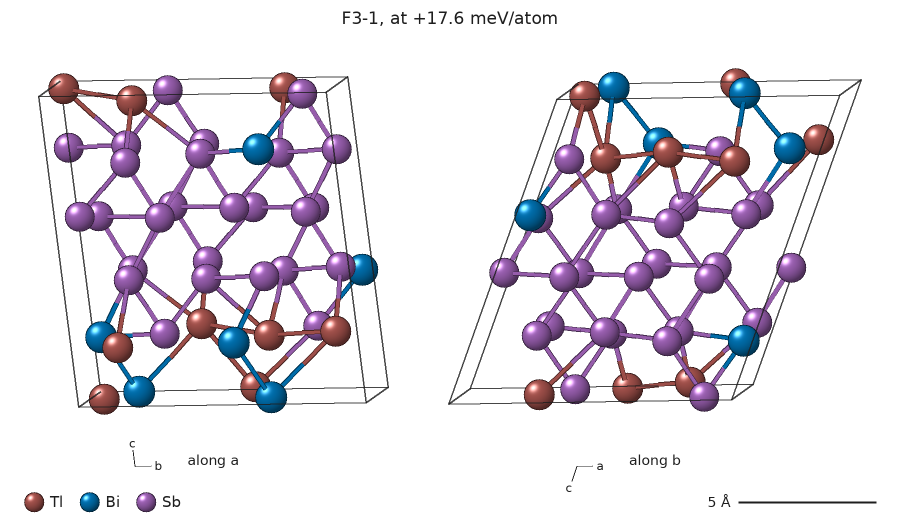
F3-1, at +17.6 meV/atom, seen along a (left) and along b (right), with its conventional cell outlined.

The special quasirandom structure of F3, relaxed:
P1; a 10.640, b 10.949, c 11.527, α 72.6, β 89.5, γ 70.6
Tl 0.337 0.759 0.592
Tl 0.002 0.317 0.787
Tl 0.817 0.908 0.194
Tl 0.245 0.554 0.807
Tl 0.096 0.015 0.609
Tl 0.912 0.104 0.980
Tl 0.536 0.649 0.202
Tl 0.168 0.838 0.994
Bi 0.957 0.462 0.397
Bi 0.704 0.700 0.402
Bi 0.497 0.809 0.798
Bi 0.654 0.840 0.011
Bi 0.604 0.502 0.603
Bi 0.960 0.935 0.413
Sb 0.754 0.541 0.812
Sb 0.409 0.570 0.014
Sb 0.996 0.793 0.806
Sb 0.605 0.989 0.602
Sb 0.695 0.212 0.394
Sb 0.845 0.761 0.605
Sb 0.250 0.050 0.807
Sb 0.836 0.242 0.602
Sb 0.437 0.968 0.384
Sb 0.199 0.189 0.398
Sb 0.305 0.390 0.203
Sb 0.495 0.286 0.802
Sb 0.113 0.492 0.599
Sb 0.201 0.707 0.386
Sb 0.453 0.432 0.405
Sb 0.345 0.260 0.600
Sb 0.735 0.059 0.788
Sb 0.298 0.895 0.204
Sb 0.049 0.166 0.197
Sb 0.391 0.116 0.997
Sb 0.153 0.340 0.008
Sb 0.799 0.388 0.202
Sb 0.899 0.614 0.994
Sb 0.655 0.358 0.999
Sb 0.553 0.136 0.201
Sb 0.068 0.635 0.199
Tl has 6 neighbours at 2.96–3.29 Å; Bi has 6 neighbours at 2.99–3.41 Å; Sb has 6 neighbours at 2.89–3.41 Å.
Volume 30.08 Å³/atom. Energy +38.4 meV/atom.

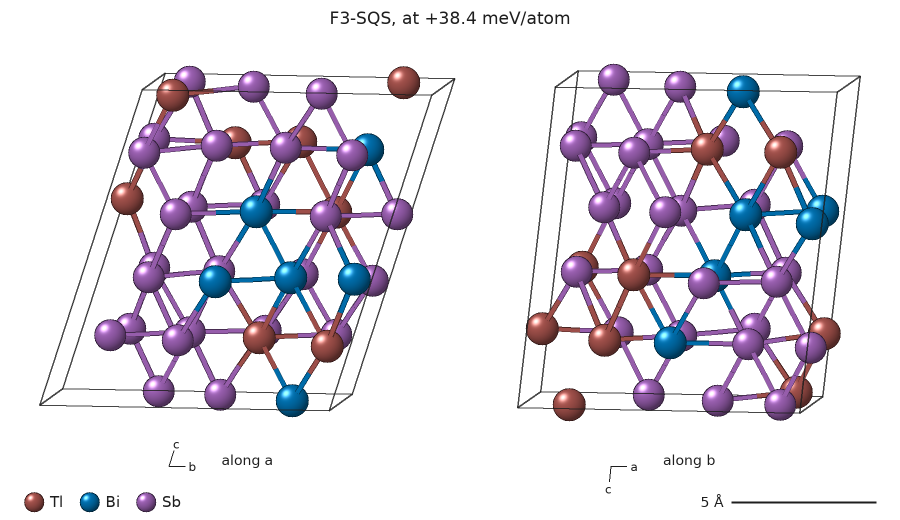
F3-SQS, at +38.4 meV/atom, seen along a (left) and along b (right), with its conventional cell outlined.

## Competing phases

92 phases of these elements were relaxed in the same potential. They are known or predicted structures, some with an element swapped. The lowest mixture of them with the composition Tl4Bi3Sb13, by shares of the atoms, with formation energies in eV per atom:
0.6500 of Sb (R-3m), 0.0000
0.1500 of TlBi2 (P6/mmm), -0.0279
0.2000 of Tl3Bi (Pm-3m), -0.0467
The mixture's formation energy is -0.0135 and that of the lowest state of Tl4Bi3Sb13 is 0.0151 eV per atom, so the crystal lies 28.7 meV/atom above the mixture at 0 K, without zero-point energy. At 0 K in this potential, Tl4Bi3Sb13 is unstable against decomposition into Sb, TlBi2 and Tl3Bi. A competing phase that the list lacks would raise that height.

Other phases, with the space group that each started in, its formation energy in eV per atom and its height in meV per atom above that mixture's plane:
TlBi (P4/mmm) -0.035, 0
Tl3Bi (P63/mmc) -0.045, +2
BiSb15 (P1) 0.003, +4
Tl3Bi2 (I4/mmm) -0.036, +4
BiSb11 (Cm) 0.004, +5
Tl5Bi3 (Cmmm) -0.036, +5
BiSb9 (Cm) 0.004, +5
Tl2Bi (P63/mmc) -0.037, +6
Tl2Bi (C2/m) -0.037, +6
Tl8Bi3 (C2/m) -0.039, +7
Tl7Bi3 (C2/m) -0.037, +7
BiSb7 (Pm) 0.005, +7
TlBi (P21/m) -0.028, +7
Tl15Bi4Sb (P4/mmm) -0.038, +8
BiSb5 (Cc) 0.006, +8
Tl12Bi3Sb (P4/mmm) -0.036, +10
BiSb3 (R-3m) 0.007, +10
Tl2Bi (I4/mmm) -0.033, +10
Tl9Bi4 (I4/m) -0.032, +12
Bi (R-3m) 0.000, +13
Tl9Bi2Sb (P4/mmm) -0.033, +13
Bi (P21/m) 0.000, +13
Tl4Bi3 (C2/m) -0.024, +14
Bi11Sb (Cm) 0.003, +15
BiSb2 (Cm) 0.010, +15
Bi2Sb3 (Cm) 0.010, +15
Bi9Sb (Cm) 0.004, +15
Bi7Sb (Cm) 0.004, +15
Bi5Sb7 (Cm) 0.010, +15
Bi5Sb (C2/m) 0.005, +16
Tl7Bi2 (Im-3m) -0.031, +17
BiSb (R3m) 0.011, +17
Bi13Sb3 (Pm) 0.007, +18
Bi2Sb (Cc) 0.010, +18
Bi3Sb2 (Cm) 0.011, +18
Bi7Sb5 (Cm) 0.011, +18
Bi3Sb (R3m) 0.009, +18
Bi5Sb3 (Cm) 0.011, +19
Bi3Sb2 (Cm) 0.011, +19
Tl5Bi (Cmmm) -0.032, +19
Tl6BiSb (P4/mmm) -0.026, +20
BiSb3 (Pmm2) 0.017, +20
Bi7Sb3 (R3m) 0.012, +20
Tl5Bi4 (C2/m) -0.016, +22
Tl13Bi3 (Amm2) -0.024, +26
Tl9BiSb2 (P4/mmm) -0.018, +27
Sb (Pm-3m) 0.031, +31
Sb (Pmma) 0.031, +31
Tl7Bi (I4/mmm) -0.021, +31
Tl7Sb2 (Im-3m) -0.014, +32
Tl15BiSb4 (P4/mmm) -0.011, +33
Tl3Sb (P63/m) -0.009, +34
Tl3Sb (P63/mmc) -0.009, +35
Tl7Bi5 (Cm) -0.004, +35
Tl8Bi (I4/mmm) -0.018, +35
Tl13Bi2 (P-1) -0.016, +36
Tl6Bi (R-3m) -0.016, +36
Tl5Bi (P4/mmm) -0.013, +37
Tl2Sb (C2/m) -0.001, +38
Tl5Sb (Cmmm) -0.010, +38
Bi (P21/m) 0.026, +39
Tl3Bi4 (I4/mmm) 0.008, +40
Bi (R-3m) 0.028, +41
Tl3Sb (Pm-3m) -0.001, +42
Tl2Bi (P6/mmm) 0.003, +46
Tl4Bi (R-3m) -0.002, +47
Tl4Sb (C2/m) 0.001, +48
Tl7Sb (I4/mmm) -0.003, +48
Tl15Bi (P-6m2) -0.007, +49
Tl5Bi6 (C2/m) 0.016, +49
Tl5Bi2 (Cccm) 0.004, +49
Tl8Sb (I4/mmm) -0.001, +51
Tl13Sb2 (P-1) 0.002, +52
Tl3Bi (P-6m2) 0.006, +52
Tl13Sb3 (Amm2) 0.007, +54
TlSb (C2/m) 0.028, +57
Tl15Sb (P-6m2) 0.003, +57
Tl (P63/mmc) 0.000, +58
Tl (Im-3m) 0.001, +59
Tl5Sb3 (Cmmm) 0.024, +60
Tl (Fm-3m) 0.002, +60
Tl (P63/mmc) 0.003, +61
Tl4Sb3 (I4/mmm) 0.033, +66
Tl5Sb4 (C2/m) 0.037, +69
Tl5Sb2 (C2/c) 0.030, +71
Tl7Sb5 (Cm) 0.040, +74
Tl12Sb (Im-3) 0.020, +74
Tl7Sb3 (P63mc) 0.047, +87
Tl3Sb2 (R-3c) 0.056, +91

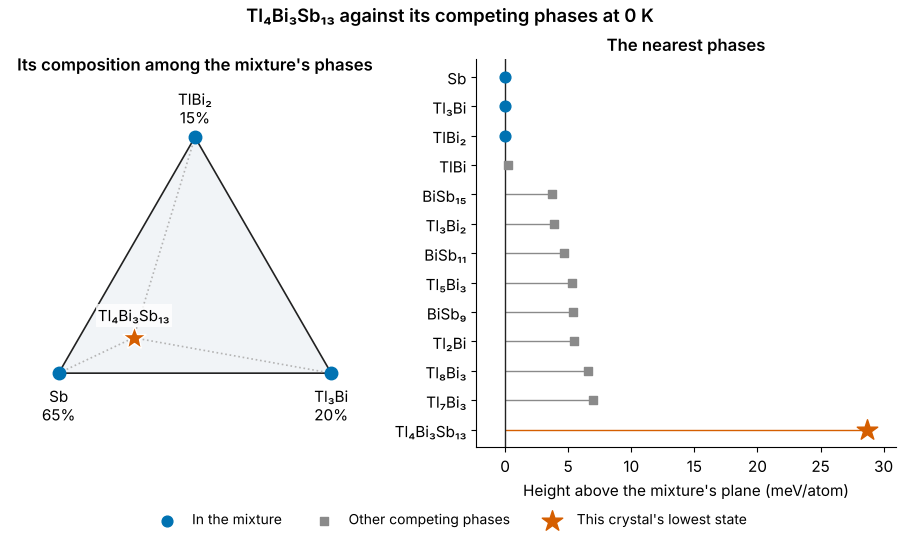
At 0 K the lowest state of Tl4Bi3Sb13 lies 28.7 meV/atom above the lowest mixture of the competing phases that were tried, which by shares of the atoms is 65% Sb, 20% Tl3Bi and 15% TlBi2. On the right, the lowest form of each nearby phase is set against a plane through the mixture's energies.

## The polymorphs against temperature

A polymorph is one ordered structure, or one framework with all its orderings, and states of nearly the same structure count as one. Its free energy is its static energy, with the free energy of its own orderings if it has any, plus harmonic vibrations, which for a framework are interpolated between those of up to three orderings. The symmetry copies of a framework's lowest ordering don't count as entropy in it. Polymorphs don't mix: at each temperature the crystal takes the one of lowest free energy. The harmonic estimate flatters floppy frameworks, above all when hot, and knows nothing of melting. Orderings are worked out for only a few frameworks at most, so any other polymorph has no entropy of mixing, and its free energy is an upper bound.

The polymorphs in order of free energy at 300 K, with the space group (at a tolerance of its own, so it can differ from the other tables') and the volume in Å³/atom of the lowest state, and the energy in meV per atom above the products: static, and then the free energy at 100, 300, 600 and 900 K:
F2, Cm, 30.40: +28.7; +29.6, +27.8, +21.2, +7.4 (orderings of one framework; vibrations borrowed from the most alike state)
S6, P1, 29.94: +31.6; +31.2, +30.8, +18.7, -3.4 (orderings of one framework, which takes in F1)
F1-1, P1, 29.92: +33.0; +32.6, +32.2, +30.4, +26.4 (vibrations borrowed from the most alike state)
F2-17, Cm, 30.41: +30.2; +31.1, +32.7, +34.7, +33.8 (vibrations borrowed from the most alike state)
F3, P-1, 30.13: +46.2; +44.7, +37.9, +18.6, -3.1 (orderings of one framework)
S2326, P1, 29.82: +49.3; +49.0, +48.6, +47.3, +45.9 (its lowest state is S2297; vibrations borrowed from the most alike state)
S2563, P1, 30.14: +54.6; +53.9, +53.2, +52.0, +50.8 (vibrations borrowed from the most alike state)
S2628, P1, 29.85: +56.1; +55.5, +54.7, +53.4, +52.1 (vibrations borrowed from the most alike state)
S2653, Cm, 30.04: +56.6; +55.8, +54.9, +53.3, +51.7 (vibrations borrowed from the most alike state)
S2602, P1, 29.17: +55.7; +55.3, +55.0, +54.6, +53.5 (vibrations borrowed from the most alike state)
S2666, P1, 30.09: +56.9; +56.5, +56.5, +56.3, +56.1 (vibrations borrowed from the most alike state)
S2724, Pm, 30.29: +56.1; +56.7, +58.0, +57.8, +57.6 (its lowest state is S2629; vibrations borrowed from the most alike state)
S2843, Pm, 29.42: +60.2; +59.6, +58.8, +57.5, +56.2 (vibrations borrowed from the most alike state)

Would Tl4Bi3Sb13 split into other compounds? At each temperature in K, its lowest polymorph, that polymorph's free energy in meV per atom above the products', so that it splits where this is positive, and the reaction:
0 (static): S1, +28.7; Tl4Bi3Sb13 → 13 Sb + TlBi2 + Tl3Bi
100: F2, +29.6; 2 Tl4Bi3Sb13 → 26 Sb + Tl3Bi + 5 TlBi
200: F2, +29.2; 2 Tl4Bi3Sb13 → 26 Sb + Tl3Bi + 5 TlBi
300: F2, +27.8; 2 Tl4Bi3Sb13 → 26 Sb + Tl3Bi + 5 TlBi
450: F2, +24.8; 2 Tl4Bi3Sb13 → 26 Sb + Tl3Bi + 5 TlBi
600: F3, +18.6; 2 Tl4Bi3Sb13 → 26 Sb + Tl3Bi + 5 TlBi
750: S6, +7.5; 2 Tl4Bi3Sb13 → 26 Sb + Tl3Bi + 5 TlBi
900: S6, -3.4; 2 Tl4Bi3Sb13 → 26 Sb + Tl3Bi + 5 TlBi

In this potential, at 100, 200, 300, 450, 600 and 750 K Tl4Bi3Sb13 is unstable, and would split into Sb, Tl3Bi and TlBi; at 900 K it is within 5 meV/atom of Sb, Tl3Bi and TlBi, which is taken as too close to call. The products are the lowest mixture of the competing phases at each temperature, as ordered harmonic solids or ideal gases at 1 bar. There are no liquids, so a temperature at which a gas appears is rough. They form no solid solutions, which flatters a hot crystal. Nothing here says how fast it would split.

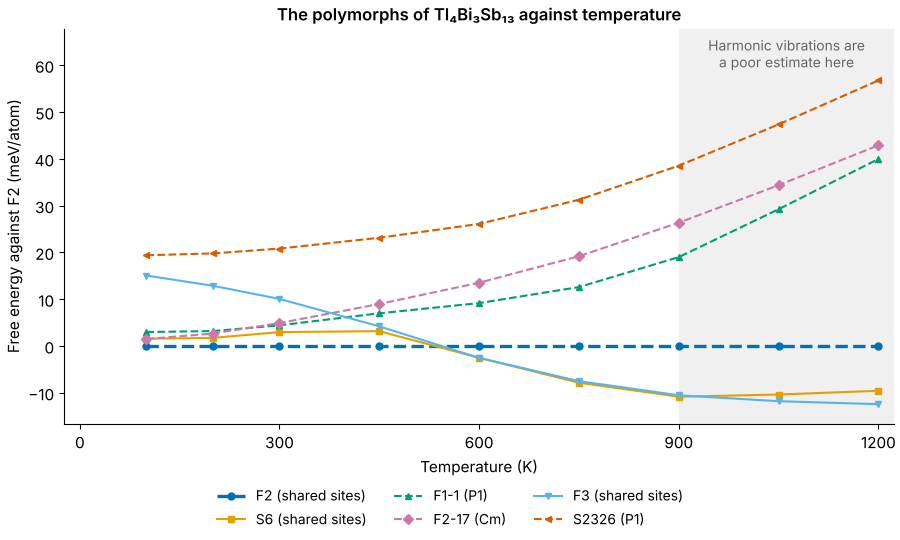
The free energies of the 6 polymorphs that come nearest to the lowest at some temperature up to 900 K, each with harmonic vibrations and any orderings of its own. The lowest is F2 from 100 to 450 K, F3 at 600 K and S6 from 750 to 900 K. The next is S6 at 300 K, 3.0 meV/atom higher, and F3 at 900 K, 0.3 meV/atom higher. Dashed lines are rough: F2, F1-1, F2-17 and S2326 have a like state's vibrations.

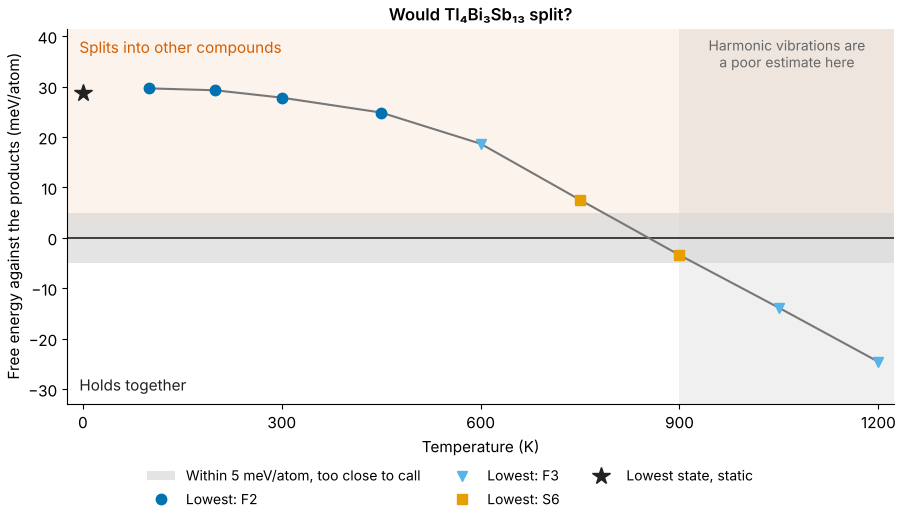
The free energy of the lowest polymorph against the lowest products at each temperature, in the learned potential with harmonic vibrations on both sides. It lies at +27.8 meV/atom at 300 K and -3.4 at 900 K. The products are Sb, Tl3Bi and TlBi at 300 K, and the same at 900 K. They form no solid solutions, and nothing is allowed to melt.
